# The statistical mechanics of K3Na7Li8Si6O3F36 (part 1 of 2)

The nominal charges in K3Na7Li8Si6O3F36 are K +1, Na +1, Li +1, Si +4, O -2 and F -1. This works out the orderings within each of its polymorphs, which polymorph is lowest at each temperature, and whether it would split into other compounds. These energies come from a learned interatomic potential, not from DFT, and are for static structures at zero pressure. Heights are in meV per atom above the lowest state that the search found. A structure is given by its space group, its conventional cell in Å and degrees, and one atom of each site, with its Wyckoff position and fractional coordinates. Wave vectors and meshes refer to the primitive cell that was calculated, which isn't always the one printed. An atom's neighbours are those within 1.2 times the distance of its nearest, with each distance scaled by the two atoms' covalent radii, and any within the sum of those radii.

## Exchanges

The energy in eV to exchange two atoms and relax, from the cheapest to the dearest exchange tried:
In S1, in a cell of 63 atoms: Li with Na, 0.18 to 0.70; Li with Si, 1.28 to 9.52; Li with K, 0.57 to 1.61; O with F, 1.04 to 4.07; Na with Si, 2.41 to 9.74; Na with K, 0.48 to 0.67; Si with K, 4.49 to 13.34.
In S5, in a cell of 63 atoms: Li with Na, 0.23 to 0.81; Li with Si, 2.31 to 11.76; Li with K, 0.34 to 1.83; O with F, 0.80 to 2.43; Na with Si, 2.30 to 13.54; Na with K, 0.14 to 0.67; Si with K, 3.21 to 13.41.
In S12, in a cell of 63 atoms: Li with Na, 0.11 to 0.79; Li with Si, 2.14 to 8.55; Li with K, 0.69 to 1.45; O with F, 1.00 to 3.25; Na with Si, 3.07 to 13.37; Na with K, 0.01 to 0.47; Si with K, 2.23 to 13.74.
In S4560, in a cell of 63 atoms: Li with Na, -0.18 to 0.55; Li with Si, -0.33 to 7.87; Li with K, -0.04 to 0.97; O with F, -1.58 to -1.11; Na with Si, 2.27 to 7.87; Na with K, -0.36 to 0.25; Si with K, -1.16 to 6.22.

## Framework F1

Framework F1 was taken from state S1. In its cell of 63 atoms, Li and Na share sites, which gives 6435 arrangements. With the shared sites taken as alike it has space group P1, and 1 symmetry operations map the cell on itself. 1825 distinct ones were relaxed. A lattice cluster expansion proposed most of them, by importance sampling, but every energy is the potential's own. In 109 the atoms left the framework as they relaxed.

At 900 K, kT = 0.07756 eV. For F1, the 10 largest terms g exp(−ΔE/kT), with ΔE in eV for the cell of 63 atoms above its lowest ordering, and g the number of arrangements that an ordering stands for:
1 × exp(−0.0000/0.07756) = 1
1 × exp(−0.1097/0.07756) = 0.2431
1 × exp(−0.1351/0.07756) = 0.1751
1 × exp(−0.1397/0.07756) = 0.1651
1 × exp(−0.1484/0.07756) = 0.1476
1 × exp(−0.1576/0.07756) = 0.131
1 × exp(−0.1827/0.07756) = 0.09483
1 × exp(−0.1937/0.07756) = 0.08226
1 × exp(−0.2072/0.07756) = 0.06913
1 × exp(−0.2141/0.07756) = 0.06328
The other 1815 orderings add 1.075.
Z = 3.246, so F = −kT ln Z = -0.0913 eV for the cell, or -1.45 meV/atom. The mean ΔE is 0.1804 eV, so S = ln Z + ⟨ΔE⟩/kT = 1.177 + 2.326 = 3.503 k for the cell, against ln 6435 = 8.770 k for a random arrangement.

The lowest ordering of F1:
P1; a 7.649, b 10.490, c 10.632, α 117.2, β 90.5, γ 98.7
K 0.492 0.418 0.666
K 0.248 0.249 0.251
K 0.544 0.644 0.372
Na 0.862 0.744 0.736
Na 0.230 0.959 0.663
Na 0.576 0.235 0.914
Na 0.230 0.835 0.186
Na 0.656 0.125 0.380
Na 0.059 0.659 0.350
Na 0.996 0.322 0.705
Li 0.837 0.881 0.254
Li 0.827 0.021 0.050
Li 0.198 0.636 0.896
Li 0.994 0.131 0.921
Li 0.586 0.808 0.014
Li 0.247 0.927 0.929
Li 0.546 0.884 0.778
Li 0.859 0.358 0.152
Si 0.826 0.436 0.442
Si 0.216 0.616 0.603
Si 0.224 0.455 0.031
Si 0.841 0.979 0.590
Si 0.193 0.075 0.467
Si 0.872 0.582 0.001
O 0.032 0.069 0.570
O 0.067 0.520 0.974
O 0.014 0.555 0.519
F 0.623 0.324 0.362
F 0.650 0.892 0.620
F 0.383 0.387 0.083
F 0.965 0.710 0.952
F 0.359 0.075 0.355
F 0.420 0.689 0.697
F 0.220 0.899 0.417
F 0.785 0.469 0.834
F 0.311 0.625 0.165
F 0.769 0.136 0.691
F 0.704 0.555 0.555
F 0.271 0.725 0.525
F 0.731 0.957 0.438
F 0.357 0.133 0.600
F 0.358 0.477 0.915
F 0.313 0.488 0.480
F 0.802 0.504 0.324
F 0.774 0.461 0.054
F 0.698 0.864 0.893
F 0.713 0.962 0.174
F 0.403 0.019 0.853
F 0.075 0.037 0.015
F 0.795 0.177 0.013
F 0.344 0.812 0.996
F 0.098 0.430 0.154
F 0.940 0.980 0.738
F 0.052 0.009 0.316
F 0.689 0.662 0.035
F 0.824 0.348 0.543
F 0.148 0.766 0.742
F 0.945 0.707 0.178
F 0.141 0.280 0.907
F 0.185 0.245 0.503
F 0.180 0.525 0.701
F 0.922 0.306 0.314
F 0.893 0.812 0.493
K has 7 to 10 F at 2.55–3.14 Å (uncounted ones from 3.08); Na has 4 to 8 O/F at 2.13–2.68 Å (uncounted ones from 2.60); Li has 4 or 5 O/F at 1.78–2.11 Å; Si has 6 O/F at 1.66–1.76 Å.
Volume 11.86 Å³/atom. Energy 0.0 meV/atom.

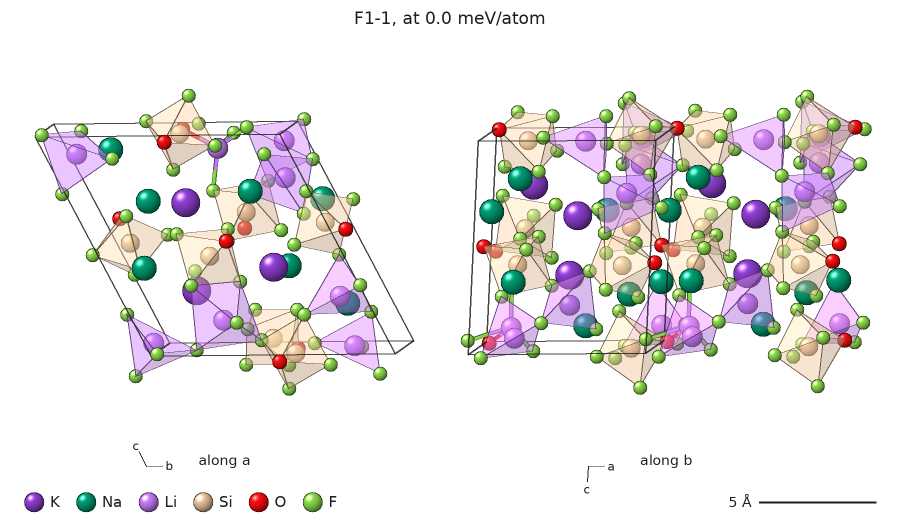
F1-1, at 0.0 meV/atom, seen along a (left) and along b (right), with its conventional cell outlined. Polyhedra are drawn round Li and Si where four to nine neighbours enclose it, and the bonds of K and Na are left out.

The special quasirandom structure of F1, relaxed:
P1; a 7.740, b 10.505, c 10.569, α 115.9, β 97.8, γ 92.6
K 0.487 0.327 0.574
K 0.767 0.718 0.711
K 0.467 0.609 0.315
Na 0.134 0.741 0.147
Na 0.160 0.886 0.947
Na 0.030 0.088 0.838
Na 0.789 0.076 0.083
Na 0.379 0.617 0.882
Na 0.421 0.184 0.069
Na 0.967 0.316 0.689
Li 0.765 0.123 0.384
Li 0.164 0.228 0.306
Li 0.762 0.339 0.009
Li 0.411 0.974 0.212
Li 0.504 0.045 0.782
Li 0.765 0.848 0.221
Li 0.178 0.863 0.635
Li 0.993 0.617 0.342
Si 0.183 0.560 0.566
Si 0.807 0.398 0.374
Si 0.763 0.987 0.552
Si 0.125 0.414 0.023
Si 0.801 0.565 0.940
Si 0.106 0.990 0.421
O 0.933 0.447 0.953
O 0.920 0.046 0.485
O 0.979 0.522 0.470
F 0.394 0.606 0.660
F 0.311 0.375 0.098
F 0.603 0.931 0.620
F 0.000 0.952 0.251
F 0.662 0.681 0.927
F 0.632 0.274 0.271
F 0.828 0.666 0.122
F 0.178 0.157 0.450
F 0.696 0.838 0.394
F 0.160 0.293 0.860
F 0.261 0.423 0.435
F 0.788 0.458 0.246
F 0.250 0.540 0.009
F 0.624 0.466 0.946
F 0.618 0.079 0.498
F 0.662 0.505 0.458
F 0.237 0.675 0.496
F 0.218 0.014 0.578
F 0.274 0.099 0.176
F 0.338 0.809 0.059
F 0.632 0.168 0.952
F 0.912 0.952 0.911
F 0.294 0.991 0.824
F 0.653 0.993 0.212
F 0.905 0.898 0.614
F 0.013 0.283 0.044
F 0.966 0.673 0.934
F 0.286 0.934 0.344
F 0.153 0.461 0.653
F 0.934 0.269 0.282
F 0.047 0.815 0.378
F 0.813 0.134 0.712
F 0.761 0.476 0.759
F 0.808 0.321 0.488
F 0.126 0.707 0.703
F 0.115 0.539 0.194
K has 6 or 8 F at 2.52–3.04 Å (uncounted ones from 3.06); Na has 4 to 8 O/F at 2.10–2.68 Å (uncounted ones from 2.58); Li has 3 to 5 O/F at 1.78–2.19 Å (uncounted ones from 2.24); Si has 6 O/F at 1.68–1.73 Å.
Volume 12.07 Å³/atom. Energy +22.4 meV/atom.

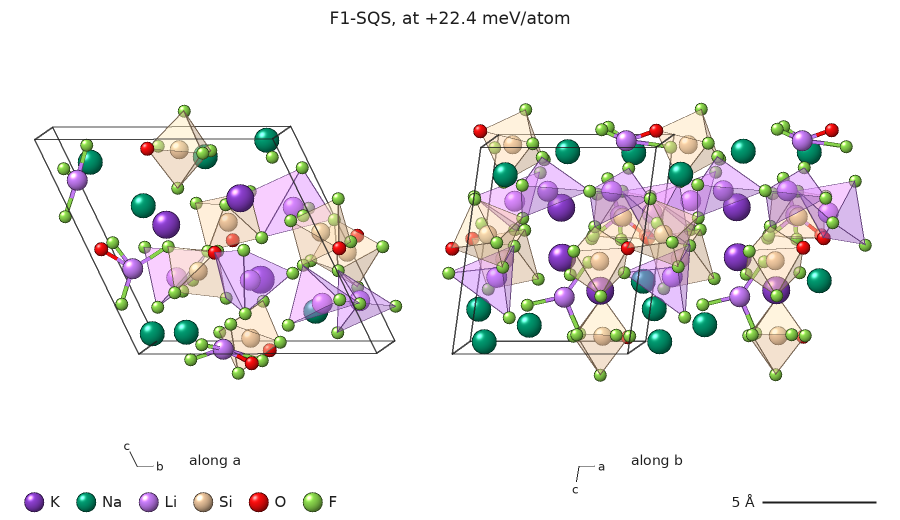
F1-SQS, at +22.4 meV/atom, seen along a (left) and along b (right), with its conventional cell outlined. Polyhedra are drawn round Li and Si where four to nine neighbours enclose it, and the bonds of K and Na are left out.

## Framework F2

Framework F2 was taken from state S5. In its cell of 63 atoms, Li and Na share sites, which gives 6435 arrangements. With the shared sites taken as alike it has space group P1, and 1 symmetry operations map the cell on itself. 820 distinct ones were relaxed. A lattice cluster expansion proposed most of them, by importance sampling, but every energy is the potential's own. In 167 the atoms left the framework as they relaxed.

At 300 K, kT = 0.02585 eV. For F2, the 10 largest terms g exp(−ΔE/kT), with ΔE in eV for the cell of 63 atoms above its lowest ordering, and g the number of arrangements that an ordering stands for:
1 × exp(−0.0000/0.02585) = 1
1 × exp(−0.2125/0.02585) = 0.0002693
1 × exp(−0.2252/0.02585) = 0.0001646
1 × exp(−0.2295/0.02585) = 0.0001394
1 × exp(−0.2623/0.02585) = 3.918e-05
1 × exp(−0.2872/0.02585) = 1.496e-05
1 × exp(−0.3394/0.02585) = 1.989e-06
1 × exp(−0.3469/0.02585) = 1.488e-06
1 × exp(−0.3491/0.02585) = 1.363e-06
1 × exp(−0.3502/0.02585) = 1.311e-06
The other 810 orderings add 4.829e-06.
Z = 1.001, so F = −kT ln Z = 0.0000 eV for the cell, or 0.00 meV/atom. The mean ΔE is 0.0001 eV, so S = ln Z + ⟨ΔE⟩/kT = 0.001 + 0.006 = 0.006 k for the cell, against ln 6435 = 8.770 k for a random arrangement.

At 900 K, kT = 0.07756 eV. For F2, the 10 largest terms g exp(−ΔE/kT), with ΔE in eV for the cell of 63 atoms above its lowest ordering, and g the number of arrangements that an ordering stands for:
1 × exp(−0.0000/0.07756) = 1
1 × exp(−0.2125/0.07756) = 0.06457
1 × exp(−0.2252/0.07756) = 0.0548
1 × exp(−0.2295/0.07756) = 0.05186
1 × exp(−0.2623/0.07756) = 0.03396
1 × exp(−0.2872/0.07756) = 0.02464
1 × exp(−0.3394/0.07756) = 0.01258
1 × exp(−0.3469/0.07756) = 0.01142
1 × exp(−0.3491/0.07756) = 0.01109
1 × exp(−0.3502/0.07756) = 0.01095
The other 810 orderings add 0.184.
Z = 1.46, so F = −kT ln Z = -0.0293 eV for the cell, or -0.47 meV/atom. The mean ΔE is 0.1082 eV, so S = ln Z + ⟨ΔE⟩/kT = 0.378 + 1.396 = 1.774 k for the cell, against ln 6435 = 8.770 k for a random arrangement.

For F2 against temperature: the mean energy and the free energy of the arrangements (meV/atom above the lowest state, without vibrations), their entropy and heat capacity (k per atom), the lowest ordering's share, and the Warren–Cowley parameters of nearest shared sites (Li-Na), which are negative where unlike neighbours are commoner than by chance. Where the atoms' sizes differ much, that shell can miss the longer bonds, and since the parameters are normalised by the overall composition they can then pass their usual bounds. An ordering's symmetry copies count as arrangements here. A random arrangement's entropy is 0.139 k per atom.
100 K: E +0.7, F +0.7, S 0.000, C 0.000, lowest 100%, α 1.00
200 K: E +0.7, F +0.7, S 0.000, C 0.000, lowest 100%, α 1.00
300 K: E +0.7, F +0.7, S 0.000, C 0.001, lowest 100%, α 1.00
450 K: E +0.7, F +0.7, S 0.001, C 0.008, lowest 99%, α 0.99
600 K: E +1.0, F +0.6, S 0.006, C 0.028, lowest 94%, α 0.97
750 K: E +1.5, F +0.5, S 0.015, C 0.056, lowest 83%, α 0.92; 1.0% has left the framework
900 K: E +2.4, F +0.2, S 0.028, C 0.083, lowest 69%, α 0.83; 1.9% has left the framework; 1.9% rests on samples worth 15 independent ones
1050 K: E +3.6, F -0.2, S 0.042, C 0.098, lowest 53%, α 0.74; 2.8% has left the framework; 4.9% rests on samples worth 22 independent ones
1200 K: E +4.9, F -0.9, S 0.056, C 0.099, lowest 39%, α 0.64; 3.5% has left the framework; 9.2% rests on samples worth 30 independent ones
1500 K: E +7.3, F -2.6, S 0.076, C 0.084, lowest 20%, α 0.49; 4.5% has left the framework; 20% rests on samples worth 48 independent ones
1800 K: E +9.2, F -4.7, S 0.090, C 0.067, lowest 11%, α 0.38; 4.9% has left the framework; 31% rests on samples worth 67 independent ones

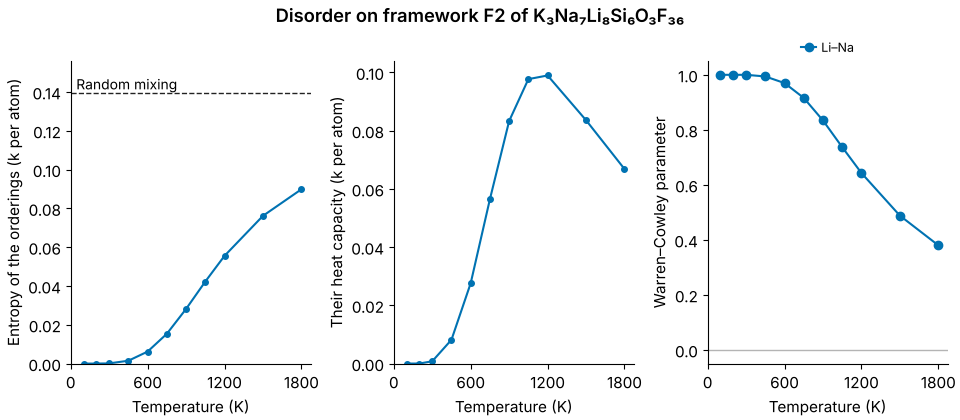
The orderings of framework F2 in equilibrium, without vibrations. Their entropy is 0.000 k per atom at 300 K and 0.028 at 900 K, against 0.139 for random mixing. A negative Warren–Cowley parameter means that unlike neighbours are commoner than by chance.

The lowest ordering of F2:
P1; a 7.851, b 10.433, c 10.592, α 116.6, β 100.2, γ 91.1
K 0.494 0.347 0.583
K 0.444 0.636 0.375
K 0.468 0.126 0.742
Na 0.830 0.707 0.733
Na 0.126 0.243 0.247
Na 0.754 0.358 0.084
Na 0.812 0.888 0.088
Na 0.360 0.605 0.900
Na 0.926 0.672 0.354
Na 0.984 0.298 0.697
Li 0.150 0.744 0.131
Li 0.176 0.910 0.951
Li 0.782 0.110 0.386
Li 0.973 0.058 0.866
Li 0.401 0.972 0.201
Li 0.318 0.177 0.000
Li 0.555 0.154 0.160
Li 0.154 0.865 0.656
Si 0.164 0.567 0.593
Si 0.774 0.421 0.416
Si 0.778 0.963 0.548
Si 0.115 0.408 0.041
Si 0.788 0.542 0.939
Si 0.115 0.008 0.427
O 0.933 0.426 0.945
O 0.933 0.032 0.496
O 0.956 0.530 0.507
F 0.375 0.614 0.683
F 0.294 0.374 0.134
F 0.623 0.900 0.606
F 0.293 0.987 0.350
F 0.645 0.664 0.932
F 0.576 0.315 0.332
F 0.759 0.591 0.107
F 0.208 0.176 0.547
F 0.704 0.827 0.383
F 0.197 0.312 0.891
F 0.233 0.429 0.459
F 0.716 0.504 0.311
F 0.233 0.563 0.073
F 0.611 0.413 0.872
F 0.640 0.076 0.519
F 0.660 0.533 0.535
F 0.202 0.680 0.520
F 0.219 0.942 0.536
F 0.309 0.094 0.125
F 0.282 0.812 0.048
F 0.551 0.181 0.004
F 0.934 0.927 0.931
F 0.200 0.014 0.838
F 0.632 0.019 0.213
F 0.913 0.853 0.590
F 0.018 0.246 0.024
F 0.945 0.685 0.001
F 0.018 0.066 0.306
F 0.148 0.471 0.685
F 0.855 0.297 0.277
F 0.044 0.833 0.297
F 0.844 0.095 0.724
F 0.801 0.502 0.769
F 0.808 0.313 0.500
F 0.120 0.720 0.738
F 0.054 0.495 0.200
K has 7 to 9 F at 2.53–3.08 Å (uncounted ones from 3.06); Na has 5 to 8 O/F at 2.16–2.66 Å (uncounted ones from 2.63); Li has 4 or 5 O/F at 1.79–2.20 Å; Si has 6 O/F at 1.65–1.76 Å.
Volume 12.04 Å³/atom. Energy +0.7 meV/atom.

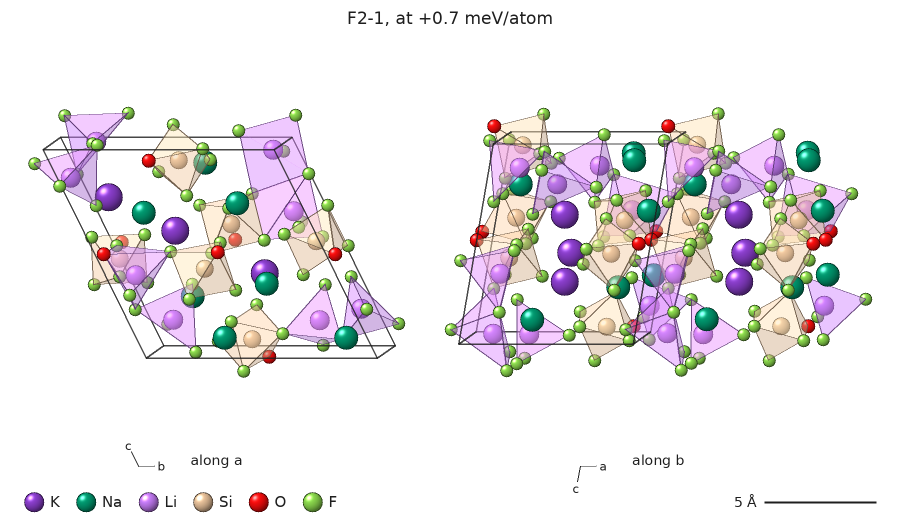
F2-1, at +0.7 meV/atom, seen along a (left) and along b (right), with its conventional cell outlined. Polyhedra are drawn round Li and Si, and the bonds of K and Na are left out.

The special quasirandom structure of F2, relaxed:
P1; a 7.755, b 10.586, c 10.948, α 61.2, β 88.5, γ 88.5
K 0.494 0.683 0.579
K 0.502 0.299 0.350
K 0.540 0.810 0.810
Na 0.193 0.270 0.696
Na 0.916 0.264 0.133
Na 0.182 0.922 0.340
Na 0.041 0.917 0.856
Na 0.592 0.083 0.143
Na 0.760 0.130 0.663
Na 0.004 0.364 0.373
Li 0.882 0.124 0.907
Li 0.812 0.779 0.339
Li 0.283 0.629 0.114
Li 0.688 0.818 0.049
Li 0.228 0.145 0.007
Li 0.679 0.385 0.882
Li 0.434 0.831 0.183
Li 0.036 0.642 0.712
Si 0.820 0.447 0.592
Si 0.173 0.591 0.435
Si 0.194 0.031 0.555
Si 0.947 0.589 0.979
Si 0.289 0.426 0.962
Si 0.833 0.008 0.435
O 0.104 0.523 0.915
O 0.027 0.967 0.508
O 0.014 0.473 0.510
F 0.632 0.409 0.687
F 0.787 0.665 0.035
F 0.361 0.102 0.606
F 0.640 0.058 0.348
F 0.478 0.323 0.008
F 0.338 0.714 0.357
F 0.338 0.472 0.086
F 0.788 0.836 0.479
F 0.199 0.190 0.404
F 0.906 0.724 0.816
F 0.729 0.598 0.467
F 0.206 0.546 0.305
F 0.791 0.487 0.963
F 0.410 0.562 0.841
F 0.341 0.957 0.491
F 0.324 0.470 0.529
F 0.746 0.358 0.508
F 0.724 0.989 0.579
F 0.669 0.857 0.193
F 0.785 0.212 0.992
F 0.449 0.766 0.057
F 0.111 0.086 0.908
F 0.768 0.979 0.887
F 0.338 0.001 0.147
F 0.058 0.110 0.629
F 0.087 0.695 0.007
F 0.191 0.272 0.086
F 0.919 0.029 0.279
F 0.873 0.529 0.686
F 0.041 0.730 0.328
F 0.850 0.191 0.374
F 0.214 0.882 0.713
F 0.260 0.358 0.850
F 0.163 0.656 0.552
F 0.892 0.283 0.721
F 0.970 0.460 0.147
K has 6 to 8 F at 2.55–2.96 Å; Na has 5 to 7 O/F at 2.13–2.71 Å (uncounted ones from 2.65); Li has 4 O/F at 1.75–2.09 Å; Si has 6 O/F at 1.67–1.75 Å.
Volume 12.49 Å³/atom. Energy +18.6 meV/atom.

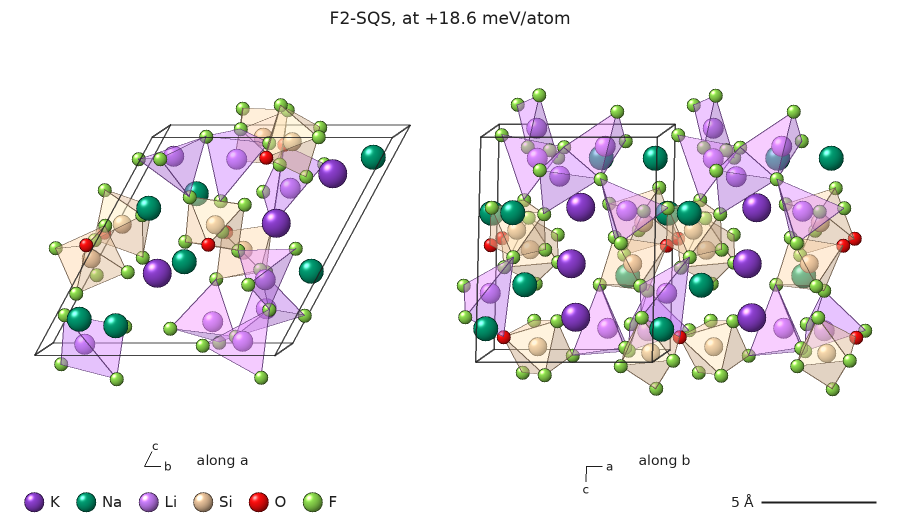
F2-SQS, at +18.6 meV/atom, seen along a (left) and along b (right), with its conventional cell outlined. Polyhedra are drawn round Li and Si, and the bonds of K and Na are left out.

## Framework F3

Framework F3 was taken from state S12. In its cell of 63 atoms, Li and Na share sites, which gives 6435 arrangements. With the shared sites taken as alike it has space group P1, and 1 symmetry operations map the cell on itself. 777 distinct ones were relaxed. A lattice cluster expansion proposed most of them, by importance sampling, but every energy is the potential's own. In 238 the atoms left the framework as they relaxed.

At 300 K, kT = 0.02585 eV. For F3, the 10 largest terms g exp(−ΔE/kT), with ΔE in eV for the cell of 63 atoms above its lowest ordering, and g the number of arrangements that an ordering stands for:
1 × exp(−0.0000/0.02585) = 1
1 × exp(−0.1744/0.02585) = 0.001173
1 × exp(−0.1796/0.02585) = 0.0009608
1 × exp(−0.1930/0.02585) = 0.0005717
1 × exp(−0.2020/0.02585) = 0.0004035
1 × exp(−0.2386/0.02585) = 9.818e-05
1 × exp(−0.2591/0.02585) = 4.447e-05
1 × exp(−0.2700/0.02585) = 2.917e-05
1 × exp(−0.2964/0.02585) = 1.048e-05
1 × exp(−0.2970/0.02585) = 1.023e-05
The other 767 orderings add 1.916e-05.
Z = 1.003, so F = −kT ln Z = -0.0001 eV for the cell, or 0.00 meV/atom. The mean ΔE is 0.0006 eV, so S = ln Z + ⟨ΔE⟩/kT = 0.003 + 0.024 = 0.027 k for the cell, against ln 6435 = 8.770 k for a random arrangement.

At 900 K, kT = 0.07756 eV. For F3, the 10 largest terms g exp(−ΔE/kT), with ΔE in eV for the cell of 63 atoms above its lowest ordering, and g the number of arrangements that an ordering stands for:
1 × exp(−0.0000/0.07756) = 1
1 × exp(−0.1744/0.07756) = 0.1055
1 × exp(−0.1796/0.07756) = 0.09868
1 × exp(−0.1930/0.07756) = 0.083
1 × exp(−0.2020/0.07756) = 0.0739
1 × exp(−0.2386/0.07756) = 0.04613
1 × exp(−0.2591/0.07756) = 0.03543
1 × exp(−0.2700/0.07756) = 0.03078
1 × exp(−0.2964/0.07756) = 0.02189
1 × exp(−0.2970/0.07756) = 0.02171
The other 767 orderings add 0.2649.
Z = 1.782, so F = −kT ln Z = -0.0448 eV for the cell, or -0.71 meV/atom. The mean ΔE is 0.1243 eV, so S = ln Z + ⟨ΔE⟩/kT = 0.578 + 1.603 = 2.181 k for the cell, against ln 6435 = 8.770 k for a random arrangement.

For F3 against temperature: the mean energy and the free energy of the arrangements (meV/atom above the lowest state, without vibrations), their entropy and heat capacity (k per atom), the lowest ordering's share, and the Warren–Cowley parameters of nearest shared sites (Li-Na), which are negative where unlike neighbours are commoner than by chance. Where the atoms' sizes differ much, that shell can miss the longer bonds, and since the parameters are normalised by the overall composition they can then pass their usual bounds. An ordering's symmetry copies count as arrangements here. A random arrangement's entropy is 0.139 k per atom.
100 K: E +1.2, F +1.2, S 0.000, C 0.000, lowest 100%, α 0.29
200 K: E +1.2, F +1.2, S 0.000, C 0.000, lowest 100%, α 0.29
300 K: E +1.2, F +1.2, S 0.000, C 0.003, lowest 100%, α 0.29
450 K: E +1.4, F +1.2, S 0.004, C 0.017, lowest 96%, α 0.29
600 K: E +1.7, F +1.1, S 0.012, C 0.039, lowest 86%, α 0.28
750 K: E +2.4, F +0.9, S 0.023, C 0.059, lowest 72%, α 0.26; 1.5% has left the framework
900 K: E +3.2, F +0.5, S 0.035, C 0.070, lowest 56%, α 0.23; 2.6% has left the framework; 2.0% rests on samples worth 7 independent ones
1050 K: E +4.1, F 0.0, S 0.046, C 0.074, lowest 42%, α 0.21; 3.7% has left the framework; 4.4% rests on samples worth 12 independent ones
1200 K: E +5.1, F -0.7, S 0.056, C 0.073, lowest 32%, α 0.18; 4.6% has left the framework; 7.6% rests on samples worth 18 independent ones
1500 K: E +6.9, F -2.3, S 0.071, C 0.067, lowest 18%, α 0.14; 5.8% has left the framework; 16% rests on samples worth 34 independent ones
1800 K: E +8.6, F -4.3, S 0.083, C 0.060, lowest 11%, α 0.11; 6.4% has left the framework; 24% rests on samples worth 54 independent ones

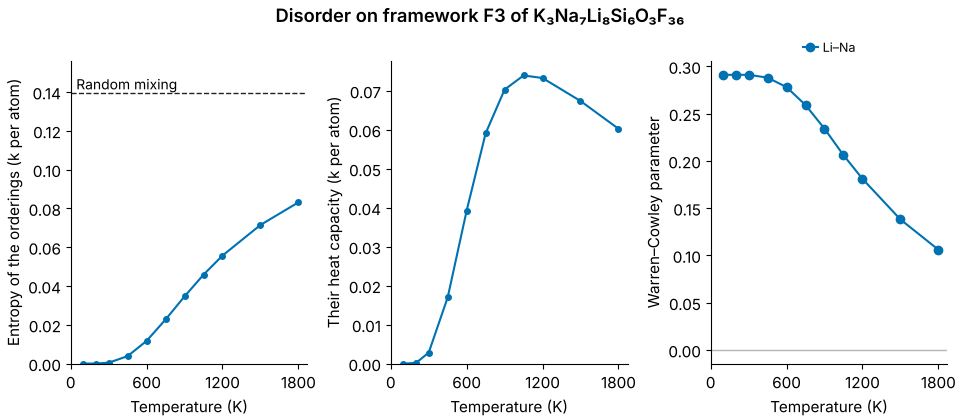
The orderings of framework F3 in equilibrium, without vibrations. Their entropy is 0.000 k per atom at 300 K and 0.035 at 900 K, against 0.139 for random mixing. A negative Warren–Cowley parameter means that unlike neighbours are commoner than by chance.

The lowest ordering of F3:
P1; a 7.491, b 10.454, c 10.751, α 116.3, β 96.3, γ 95.5
K 0.483 0.374 0.627
K 0.737 0.750 0.751
K 0.961 0.284 0.687
Na 0.465 0.631 0.376
Na 0.137 0.285 0.273
Na 0.665 0.360 0.065
Na 0.471 0.038 0.719
Na 0.565 0.770 0.127
Na 0.213 0.647 0.853
Na 0.960 0.624 0.307
Li 0.160 0.742 0.142
Li 0.072 0.951 0.071
Li 0.799 0.078 0.336
Li 0.005 0.081 0.872
Li 0.406 0.034 0.200
Li 0.347 0.138 0.985
Li 0.724 0.079 0.066
Li 0.116 0.867 0.631
Si 0.171 0.575 0.554
Si 0.773 0.392 0.385
Si 0.764 0.935 0.522
Si 0.190 0.447 0.034
Si 0.830 0.575 0.962
Si 0.125 0.009 0.414
O 0.029 0.549 0.031
O 0.917 0.014 0.463
O 0.986 0.485 0.430
F 0.367 0.667 0.681
F 0.360 0.350 0.043
F 0.605 0.854 0.582
F 0.323 0.005 0.349
F 0.628 0.615 0.904
F 0.563 0.292 0.330
F 0.741 0.596 0.109
F 0.190 0.188 0.511
F 0.639 0.832 0.360
F 0.257 0.443 0.888
F 0.312 0.474 0.452
F 0.695 0.493 0.306
F 0.343 0.605 0.140
F 0.732 0.398 0.880
F 0.641 0.071 0.560
F 0.707 0.501 0.535
F 0.215 0.697 0.491
F 0.225 0.980 0.546
F 0.252 0.111 0.118
F 0.278 0.834 0.062
F 0.578 0.125 0.950
F 0.900 0.995 0.966
F 0.214 0.015 0.810
F 0.637 0.998 0.174
F 0.883 0.799 0.505
F 0.049 0.286 0.939
F 0.908 0.757 0.039
F 0.031 0.039 0.274
F 0.152 0.469 0.633
F 0.824 0.274 0.221
F 0.079 0.827 0.308
F 0.874 0.025 0.694
F 0.901 0.557 0.814
F 0.833 0.276 0.448
F 0.062 0.699 0.672
F 0.141 0.449 0.185
K has 7 or 10 O/F at 2.57–3.07 Å (uncounted ones from 3.08); Na has 5 to 7 O/F at 2.19–2.50 Å; Li has 4 or 5 O/F at 1.78–2.14 Å; Si has 6 O/F at 1.67–1.76 Å.
Volume 11.75 Å³/atom. Energy +1.2 meV/atom.

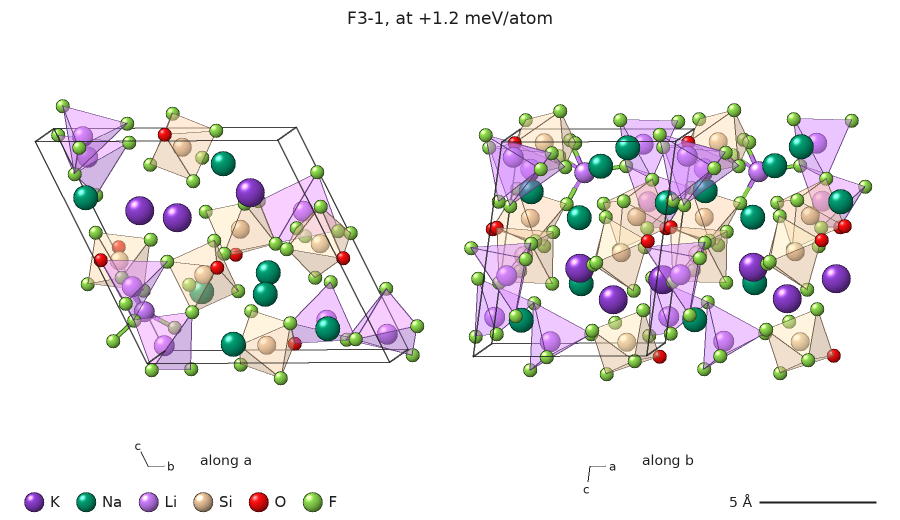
F3-1, at +1.2 meV/atom, seen along a (left) and along b (right), with its conventional cell outlined. Polyhedra are drawn round Li and Si where four to nine neighbours enclose it, and the bonds of K and Na are left out.

The special quasirandom structure of F3, relaxed:
P1; a 7.100, b 10.540, c 11.181, α 115.8, β 100.2, γ 90.7
K 0.463 0.335 0.637
K 0.744 0.683 0.654
K 0.979 0.289 0.675
Na 0.692 0.133 0.367
Na 0.024 0.086 0.897
Na 0.152 0.330 0.243
Na 0.428 0.153 0.051
Na 0.647 0.802 0.193
Na 0.298 0.637 0.868
Na 0.827 0.063 0.105
Li 0.440 0.662 0.373
Li 0.135 0.756 0.145
Li 0.956 0.797 0.927
Li 0.683 0.367 0.047
Li 0.288 0.985 0.155
Li 0.591 0.009 0.822
Li 0.195 0.883 0.647
Li 0.007 0.633 0.345
Si 0.191 0.574 0.565
Si 0.780 0.416 0.368
Si 0.748 0.960 0.549
Si 0.225 0.478 0.056
Si 0.815 0.563 0.952
Si 0.077 0.977 0.395
O 0.035 0.563 0.036
O 0.881 0.011 0.464
O 0.974 0.534 0.461
F 0.410 0.626 0.670
F 0.422 0.397 0.083
F 0.604 0.913 0.634
F 0.260 0.934 0.302
F 0.594 0.573 0.869
F 0.583 0.299 0.270
F 0.711 0.558 0.074
F 0.168 0.147 0.468
F 0.607 0.829 0.402
F 0.257 0.427 0.895
F 0.292 0.441 0.456
F 0.823 0.432 0.228
F 0.369 0.634 0.116
F 0.773 0.386 0.860
F 0.601 0.086 0.547
F 0.631 0.547 0.397
F 0.257 0.685 0.497
F 0.214 0.950 0.517
F 0.157 0.110 0.106
F 0.191 0.815 0.020
F 0.691 0.174 0.981
F 0.814 0.913 0.882
F 0.319 0.010 0.822
F 0.547 0.000 0.159
F 0.895 0.838 0.557
F 0.095 0.326 0.017
F 0.832 0.746 0.036
F 0.949 0.990 0.257
F 0.148 0.476 0.645
F 0.907 0.272 0.323
F 0.006 0.793 0.307
F 0.874 0.078 0.705
F 0.906 0.583 0.828
F 0.734 0.388 0.501
F 0.119 0.718 0.689
F 0.218 0.533 0.230
K has 8 or 9 O/F at 2.47–2.96 Å; Na has 5 to 7 O/F at 2.16–2.68 Å (uncounted ones from 2.59); Li has 4 or 5 O/F at 1.76–2.20 Å (uncounted ones from 2.25); Si has 6 O/F at 1.66–1.78 Å.
Volume 11.71 Å³/atom. Energy +28.5 meV/atom.

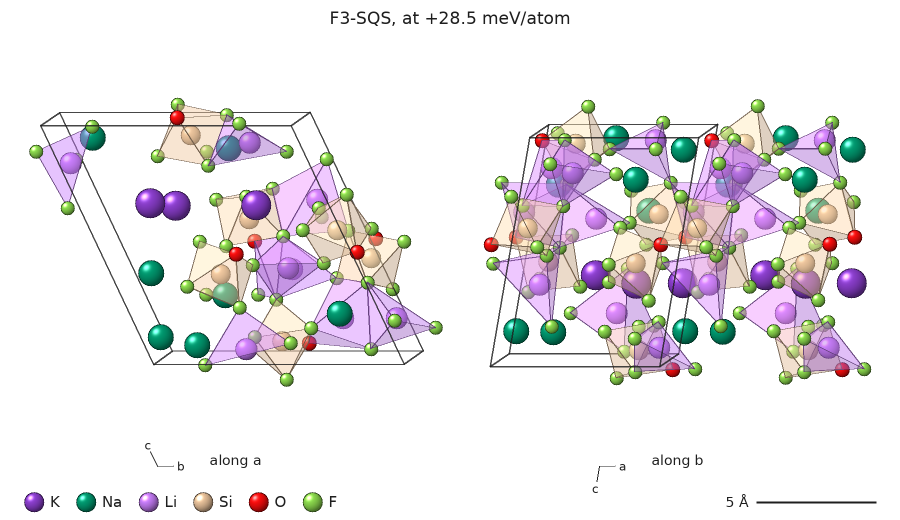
F3-SQS, at +28.5 meV/atom, seen along a (left) and along b (right), with its conventional cell outlined. Polyhedra are drawn round Li and Si, and the bonds of K and Na are left out.
